# Thermal conductivity of the lattice: Mg5V4SeS12, polymorph S721

The DFT runs are in VASP (r²SCAN+rVV10).

The nominal charges in Mg5V4SeS12 are Mg +2, V +4, Se -2 and S -2.

The phonons here are calculated in the learned interatomic potential that was used for the structure search.

Phonons carry heat in two ways. Each mode travels as a particle until it is scattered, which gives κ = Σ c·v·v·τ/V from its heat capacity c, group velocity v and lifetime τ. Where branches lie closer together than their widths, heat also passes between them like a wave. That second part, the coherence, comes from the terms of the Green–Kubo formula that join two different branches at one wave vector, each weighted by a Lorentzian of their difference in frequency with the sum of their widths. It is negligible in simple crystals, but its share grows with temperature, and it can dominate in large or soft cells. Both need the modes' widths, and so the cubic part of the energy.

## Polymorph S721

The structure (22 atoms in the primitive cell) is at rest in the potential, and its harmonic constants come from a supercell of 2200 atoms.

### How anharmonic it is

Six supercells were drawn at each temperature from the harmonic phonons' own distribution of displacements, with zero-point motion and without modes under 0.3 THz. The measure is the rms of the force that the harmonic constants miss, over the rms of the whole force. The test's supercell is smaller than the phonons', and has harmonic constants of its own. Perturbation theory is taken here to be rough where that passes 0.4.

| T (K) | All atoms | Mg | S | V | Se |
| --- | --- | --- | --- | --- | --- |
| 100 | 0.194 | 0.224 | 0.185 | 0.181 | 0.234 |
| 300 | 0.251 | 0.298 | 0.233 | 0.262 | 0.268 |
| 600 | 0.335 | 0.382 | 0.322 | 0.334 | 0.334 |

### Third-order force constants

Each atom of the primitive cell was moved by ±0.03 Å along each axis, together with each atom within 6.03 Å of it, in a supercell of 110 atoms. That took 40,680 supercells. From the force F on a third atom, Φ = −[F(+,+) − F(+,−) − F(−,+) + F(−,−)]/(4h²), where h is the step. The constants were kept for the 32,428 ordered sets of three atoms, the first in the primitive cell, that all lie within that range of one another. They should not depend on the order of the three, and averaging over the orders changed them by 1.69%. They should also sum to zero over any one atom, since moving the whole crystal costs nothing. The cut-off breaks that rule slightly, and restoring it changed them by 2.29%.

### Widths

A mode decays into two others, or merges with one, at a rate given by the golden rule, and its width is that rate over 2π. The sum runs over a mesh of 320 wave vectors, of which 162 are distinct, with tetrahedra for the conservation of energy. Natural isotopes add a width that doesn't depend on temperature. Widths here are full widths in THz, and a lifetime is τ = 1/(2π × width). These are the optical modes at Γ. The rule fails for a mode that is wider than its frequency, and overstates the isotopes' width in a flat branch. No separate long-range electric term is added to the phonons, so the splitting of longitudinal from transverse optical modes is missing at Γ and rough near it.

| Mode | THz | Width at 100 K | 300 K | 600 K | From isotopes | Lifetime at 300 K (ps) |
| --- | --- | --- | --- | --- | --- | --- |
| 4 | 2.33 | 0.0223 | 0.1009 | 0.2116 | 0.0007 | 1.57 |
| 5 | 2.62 | 0.0125 | 0.0578 | 0.1221 | 0.0019 | 2.66 |
| 6 | 2.89 | 0.0177 | 0.0835 | 0.1764 | 0.0014 | 1.87 |
| 7 | 2.94 | 0.0172 | 0.0815 | 0.1722 | 0.0016 | 1.91 |
| 8 | 3.06 | 0.0202 | 0.0940 | 0.1980 | 0.0007 | 1.68 |
| 9 | 3.34 | 0.0159 | 0.0726 | 0.1526 | 0.0005 | 2.18 |
| 10 | 3.56 | 0.0205 | 0.0928 | 0.1947 | 0.0007 | 1.70 |
| 11 | 3.60 | 0.0218 | 0.0963 | 0.2021 | 0.0009 | 1.64 |
| 12 | 3.66 | 0.0244 | 0.1085 | 0.2273 | 0.0008 | 1.46 |
| 13 | 3.71 | 0.0126 | 0.0604 | 0.1277 | 0.0004 | 2.62 |
| 14 | 3.89 | 0.0162 | 0.0726 | 0.1524 | 0.0003 | 2.18 |
| 15 | 4.08 | 0.0159 | 0.0711 | 0.1491 | 0.0006 | 2.22 |
| 16 | 4.21 | 0.0360 | 0.1557 | 0.3250 | 0.0017 | 1.01 |
| 17 | 4.37 | 0.0261 | 0.1147 | 0.2401 | 0.0014 | 1.37 |
| 18 | 4.63 | 0.0310 | 0.1256 | 0.2606 | 0.0087 | 1.19 |
| 19 | 4.79 | 0.0403 | 0.1590 | 0.3291 | 0.0077 | 0.954 |
| 20 | 5.06 | 0.0310 | 0.1196 | 0.2470 | 0.0110 | 1.22 |
| 21 | 5.17 | 0.0292 | 0.1125 | 0.2326 | 0.0026 | 1.38 |
| 22 | 5.45 | 0.0355 | 0.1309 | 0.2694 | 0.0022 | 1.20 |
| 23 | 5.59 | 0.0531 | 0.1882 | 0.3857 | 0.0010 | 0.841 |
| 24 | 5.62 | 0.0521 | 0.1807 | 0.3690 | 0.0033 | 0.865 |
| 25 | 5.80 | 0.0395 | 0.1554 | 0.3220 | 0.0061 | 0.985 |
| 26 | 6.12 | 0.0395 | 0.1519 | 0.3139 | 0.0008 | 1.04 |
| 27 | 6.20 | 0.0548 | 0.1771 | 0.3591 | 0.0036 | 0.881 |
| 28 | 6.41 | 0.0517 | 0.1765 | 0.3602 | 0.0028 | 0.888 |
| 29 | 6.54 | 0.0544 | 0.1833 | 0.3733 | 0.0079 | 0.833 |
| 30 | 6.69 | 0.0460 | 0.1578 | 0.3221 | 0.0079 | 0.960 |
| 31 | 6.75 | 0.0503 | 0.1607 | 0.3254 | 0.0077 | 0.945 |
| 32 | 6.85 | 0.0526 | 0.1675 | 0.3390 | 0.0124 | 0.884 |
| 33 | 6.97 | 0.0389 | 0.1364 | 0.2793 | 0.0033 | 1.14 |
| 34 | 7.17 | 0.0445 | 0.1346 | 0.2711 | 0.0055 | 1.14 |
| 35 | 7.19 | 0.0668 | 0.2034 | 0.4098 | 0.0056 | 0.762 |
| 36 | 7.40 | 0.0598 | 0.1740 | 0.3484 | 0.0066 | 0.882 |
| 37 | 7.46 | 0.0509 | 0.1607 | 0.3252 | 0.0102 | 0.931 |
| 38 | 7.68 | 0.0467 | 0.1371 | 0.2750 | 0.0065 | 1.11 |
| 39 | 7.76 | 0.0492 | 0.1425 | 0.2853 | 0.0008 | 1.11 |
| 40 | 7.83 | 0.0475 | 0.1350 | 0.2695 | 0.0042 | 1.14 |
| 41 | 7.93 | 0.0579 | 0.1661 | 0.3322 | 0.0060 | 0.925 |
| 42 | 8.12 | 0.0366 | 0.1003 | 0.1994 | 0.0048 | 1.51 |
| 43 | 8.46 | 0.0953 | 0.2395 | 0.4702 | 0.0071 | 0.645 |
| 44 | 8.57 | 0.0599 | 0.1634 | 0.3246 | 0.0056 | 0.942 |
| 45 | 8.65 | 0.0440 | 0.1134 | 0.2235 | 0.0056 | 1.34 |
| 46 | 8.78 | 0.0708 | 0.1789 | 0.3514 | 0.0053 | 0.864 |
| 47 | 8.93 | 0.0639 | 0.1622 | 0.3187 | 0.0061 | 0.946 |
| 48 | 8.98 | 0.0478 | 0.1209 | 0.2374 | 0.0055 | 1.26 |
| 49 | 9.10 | 0.0945 | 0.2340 | 0.4583 | 0.0050 | 0.666 |
| 50 | 9.15 | 0.0558 | 0.1397 | 0.2740 | 0.0064 | 1.09 |
| 51 | 9.30 | 0.0680 | 0.1679 | 0.3286 | 0.0083 | 0.903 |
| 52 | 9.44 | 0.0720 | 0.1739 | 0.3391 | 0.0093 | 0.869 |
| 53 | 9.53 | 0.0627 | 0.1505 | 0.2934 | 0.0053 | 1.02 |
| 54 | 9.57 | 0.0689 | 0.1670 | 0.3260 | 0.0097 | 0.901 |
| 55 | 9.73 | 0.0963 | 0.2286 | 0.4449 | 0.0138 | 0.656 |
| 56 | 9.87 | 0.0953 | 0.2240 | 0.4351 | 0.0176 | 0.659 |
| 57 | 9.97 | 0.0983 | 0.2321 | 0.4511 | 0.0081 | 0.663 |
| 58 | 10.05 | 0.1298 | 0.2991 | 0.5792 | 0.0044 | 0.525 |
| 59 | 10.20 | 0.1064 | 0.2470 | 0.4790 | 0.0047 | 0.632 |
| 60 | 10.58 | 0.0329 | 0.0764 | 0.1482 | 0.0284 | 1.52 |
| 61 | 10.64 | 0.1167 | 0.2624 | 0.5063 | 0.0118 | 0.580 |
| 62 | 10.82 | 0.1231 | 0.2763 | 0.5329 | 0.0083 | 0.559 |
| 63 | 11.08 | 0.1143 | 0.2540 | 0.4890 | 0.0152 | 0.591 |
| 64 | 11.15 | 0.1389 | 0.3052 | 0.5867 | 0.0370 | 0.465 |
| 65 | 11.45 | 0.0966 | 0.2135 | 0.4106 | 0.0025 | 0.737 |
| 66 | 12.17 | 0.0925 | 0.1992 | 0.3812 | 0.1885 | 0.411 |

Over the whole mesh at 300 K, with the branches numbered by frequency and the means weighted by heat capacity:

| Branch | Mean THz | Heat capacity (kJ/(m³ K)) | Mean speed (km/s) | Mean width (THz) | Particle conductivity (mW/(m K)) |
| --- | --- | --- | --- | --- | --- |
| 1 | 1.55 | 33.2 | 1.830 | 0.0405 | 260.1 |
| 2 | 1.80 | 33.1 | 1.911 | 0.0339 | 421.1 |
| 3 | 2.26 | 33.0 | 1.418 | 0.0493 | 261.2 |
| 4 | 2.52 | 33.0 | 0.820 | 0.0557 | 29.7 |
| 5 | 2.77 | 32.9 | 0.925 | 0.0627 | 34.2 |
| 6 | 2.97 | 32.9 | 0.656 | 0.0668 | 14.3 |
| 7 | 3.11 | 32.8 | 0.627 | 0.0751 | 12.8 |
| 8 | 3.28 | 32.7 | 0.654 | 0.0838 | 10.9 |
| 9 | 3.44 | 32.6 | 0.569 | 0.0791 | 8.9 |
| 10 | 3.57 | 32.6 | 0.581 | 0.0803 | 9.5 |
| 11 | 3.72 | 32.5 | 0.525 | 0.0836 | 7.3 |
| 12 | 3.85 | 32.4 | 0.490 | 0.0856 | 6.1 |
| 13 | 3.97 | 32.4 | 0.481 | 0.0876 | 5.8 |
| 14 | 4.07 | 32.3 | 0.601 | 0.0860 | 8.9 |
| 15 | 4.23 | 32.2 | 0.558 | 0.0950 | 7.6 |
| 16 | 4.36 | 32.2 | 0.522 | 0.1042 | 5.6 |
| 17 | 4.49 | 32.1 | 0.503 | 0.1034 | 5.1 |
| 18 | 4.66 | 32.0 | 0.543 | 0.1159 | 5.7 |
| 19 | 4.79 | 31.9 | 0.488 | 0.1236 | 4.3 |
| 20 | 4.92 | 31.8 | 0.545 | 0.1263 | 4.9 |
| 21 | 5.10 | 31.7 | 0.585 | 0.1387 | 5.2 |
| 22 | 5.25 | 31.6 | 0.575 | 0.1406 | 5.1 |
| 23 | 5.43 | 31.5 | 0.683 | 0.1571 | 6.0 |
| 24 | 5.68 | 31.3 | 0.578 | 0.1697 | 3.7 |
| 25 | 6.12 | 30.9 | 0.817 | 0.1699 | 8.4 |
| 26 | 6.28 | 30.8 | 0.558 | 0.1688 | 3.7 |
| 27 | 6.39 | 30.7 | 0.557 | 0.1723 | 3.5 |
| 28 | 6.55 | 30.6 | 0.347 | 0.1888 | 1.3 |
| 29 | 6.64 | 30.5 | 0.336 | 0.1805 | 1.2 |
| 30 | 6.77 | 30.4 | 0.363 | 0.1726 | 1.5 |
| 31 | 6.85 | 30.3 | 0.346 | 0.1793 | 1.3 |
| 32 | 6.94 | 30.2 | 0.330 | 0.1764 | 1.3 |
| 33 | 7.10 | 30.1 | 0.378 | 0.1688 | 1.9 |
| 34 | 7.23 | 30.0 | 0.396 | 0.2106 | 1.6 |
| 35 | 7.34 | 29.9 | 0.355 | 0.2013 | 1.3 |
| 36 | 7.44 | 29.8 | 0.399 | 0.1985 | 1.9 |
| 37 | 7.59 | 29.7 | 0.384 | 0.1679 | 1.7 |
| 38 | 7.70 | 29.6 | 0.345 | 0.1720 | 1.3 |
| 39 | 7.81 | 29.5 | 0.273 | 0.1666 | 0.8 |
| 40 | 7.89 | 29.4 | 0.271 | 0.1629 | 0.9 |
| 41 | 8.01 | 29.3 | 0.314 | 0.1582 | 1.2 |
| 42 | 8.17 | 29.1 | 0.438 | 0.1699 | 2.1 |
| 43 | 8.32 | 28.9 | 0.386 | 0.1642 | 1.7 |
| 44 | 8.44 | 28.8 | 0.420 | 0.1580 | 2.1 |
| 45 | 8.53 | 28.7 | 0.441 | 0.1568 | 2.2 |
| 46 | 8.67 | 28.6 | 0.450 | 0.1592 | 2.4 |
| 47 | 8.77 | 28.5 | 0.427 | 0.1694 | 2.0 |
| 48 | 8.87 | 28.4 | 0.408 | 0.1759 | 1.7 |
| 49 | 8.98 | 28.3 | 0.378 | 0.1702 | 1.5 |
| 50 | 9.08 | 28.2 | 0.354 | 0.1738 | 1.3 |
| 51 | 9.19 | 28.1 | 0.339 | 0.1703 | 1.2 |
| 52 | 9.34 | 27.9 | 0.472 | 0.1653 | 2.4 |
| 53 | 9.47 | 27.8 | 0.471 | 0.1663 | 2.4 |
| 54 | 9.56 | 27.7 | 0.418 | 0.1761 | 1.8 |
| 55 | 9.65 | 27.6 | 0.448 | 0.2020 | 1.8 |
| 56 | 9.78 | 27.4 | 0.377 | 0.2090 | 1.2 |
| 57 | 9.91 | 27.3 | 0.442 | 0.2314 | 1.5 |
| 58 | 10.07 | 27.1 | 0.553 | 0.2482 | 2.2 |
| 59 | 10.25 | 26.9 | 0.413 | 0.2495 | 1.2 |
| 60 | 10.52 | 26.6 | 0.396 | 0.2073 | 1.4 |
| 61 | 10.65 | 26.4 | 0.327 | 0.1981 | 1.0 |
| 62 | 10.83 | 26.2 | 0.506 | 0.2411 | 1.8 |
| 63 | 10.98 | 26.1 | 0.430 | 0.2441 | 1.3 |
| 64 | 11.12 | 25.9 | 0.417 | 0.2674 | 1.1 |
| 65 | 11.25 | 25.7 | 0.591 | 0.2665 | 2.3 |
| 66 | 12.13 | 24.7 | 0.176 | 0.5483 | 0.1 |

The heat capacity comes to 1.97 MJ/(m³ K), and the last column to 1.22 W/(m K). The mean mode moves at 0.54 km/s and has a width of 0.16 THz, against a mean spacing between branches of 12.24/66 = 0.19 THz. Weighted by the particle conductivity, the median speed is 2.74 km/s, the median lifetime 6.3 ps and the median mean free path 18 nm.

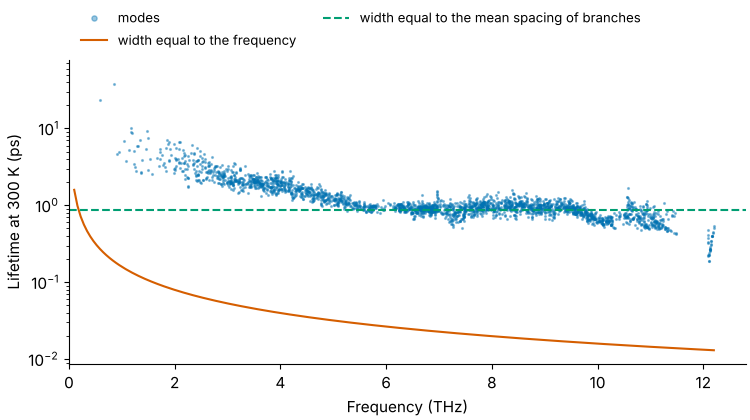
The lifetimes at 300 K of 2,500 modes of S721, picked at random from the mesh's distinct wave vectors. Modes below the dashed line overlap their neighbours, as do some above it where branches crowd. Below the solid line a mode would hardly oscillate, and none of those drawn lies there.

### The conductivity

Conductivities are in W/(m K). x, y and z are the Cartesian axes in which the conventional cell's unit vectors are a = (1.000, 0.000, 0.000), b = (0.476, 0.880, 0.000), c = (0.183, 0.269, 0.946).

| T (K) | xx | yy | zz | yz | xz | xy | Mean as particles | Mean between branches | Mean in total | Width ÷ frequency, capped at 100%, mean by heat capacity |
| --- | --- | --- | --- | --- | --- | --- | --- | --- | --- | --- |
| 50 | 21.337 | 15.198 | 13.853 | 0.114 | 0.036 | 0.010 | 16.784 | 0.012 | 16.796 | 0.2% |
| 100 | 6.422 | 4.441 | 4.041 | 0.110 | 0.016 | 0.007 | 4.864 | 0.104 | 4.968 | 0.6% |
| 150 | 3.843 | 2.607 | 2.373 | 0.098 | 0.009 | 0.005 | 2.738 | 0.203 | 2.941 | 1.1% |
| 200 | 2.886 | 1.934 | 1.765 | 0.096 | 0.007 | 0.005 | 1.922 | 0.273 | 2.195 | 1.5% |
| 300 | 2.080 | 1.381 | 1.272 | 0.095 | 0.005 | 0.005 | 1.220 | 0.357 | 1.578 | 2.2% |
| 400 | 1.712 | 1.140 | 1.059 | 0.095 | 0.004 | 0.005 | 0.900 | 0.403 | 1.304 | 3.0% |
| 500 | 1.496 | 1.004 | 0.941 | 0.095 | 0.003 | 0.005 | 0.715 | 0.432 | 1.147 | 3.7% |
| 600 | 1.352 | 0.917 | 0.866 | 0.095 | 0.002 | 0.005 | 0.593 | 0.452 | 1.045 | 4.5% |
| 750 | 1.208 | 0.834 | 0.794 | 0.094 | 0.002 | 0.004 | 0.473 | 0.472 | 0.945 | 5.6% |
| 900 | 1.109 | 0.781 | 0.747 | 0.093 | 0.001 | 0.004 | 0.394 | 0.485 | 0.879 | 6.7% |

At 300 K the principal values are 1.22, 1.44 and 2.08, and the terms between branches give 23% of the mean. From 300 to 600 K the mean goes as T to the power −0.59, where particles with a classical heat capacity would give −1. The value at 50 K hangs on few modes, and is the least sure.

With the heat capacity C, the mean conductivity gives the diffusivity κ/C, which sets how fast a change of temperature spreads, and the effusivity √(κC), which sets how much heat a surface takes up.

| T (K) | κ (W/(m K)) | C (MJ/(m³ K)) | Diffusivity (mm²/s) | Effusivity (W √s/(m² K)) |
| --- | --- | --- | --- | --- |
| 100 | 4.97 | 1.02 | 4.86 | 2250 |
| 300 | 1.58 | 1.97 | 0.799 | 1770 |
| 600 | 1.05 | 2.15 | 0.487 | 1500 |

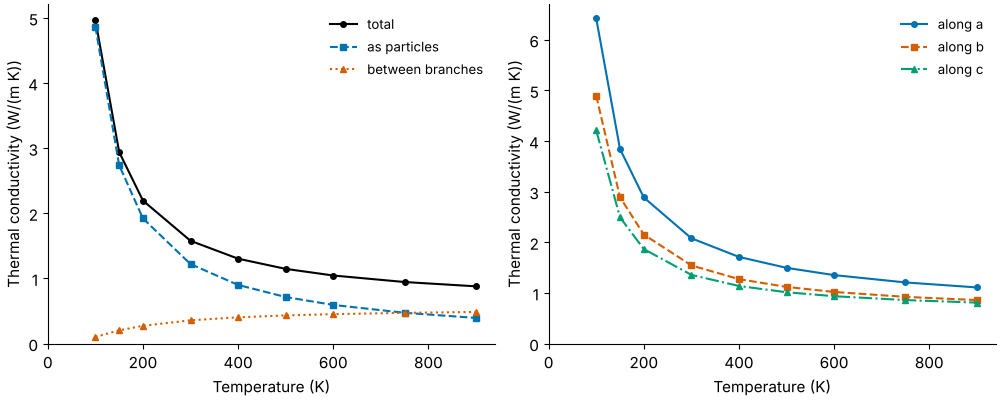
The lattice's thermal conductivity of S721, from the first run (on a mesh, with Lorentzian lines), as the mean over directions with its two parts (left), and in total along the conventional cell's axes (right).

### Which phonons carry it

| Frequency (THz) | Particle conductivity at 300 K (mW/(m K)) |
| --- | --- |
| 0.00 to 0.61 | 52.3 |
| 0.61 to 1.22 | 362.7 |
| 1.22 to 1.84 | 370.6 |
| 1.84 to 2.45 | 168.9 |
| 2.45 to 3.06 | 65.8 |
| 3.06 to 3.67 | 45.0 |
| 3.67 to 4.28 | 32.4 |
| 4.28 to 4.90 | 22.8 |
| 4.90 to 5.51 | 18.3 |
| 5.51 to 6.12 | 10.7 |
| 6.12 to 6.73 | 12.8 |
| 6.73 to 7.34 | 8.0 |
| 7.34 to 7.96 | 7.4 |
| 7.96 to 8.57 | 8.7 |
| 8.57 to 9.18 | 10.1 |
| 9.18 to 9.79 | 9.7 |
| 9.79 to 10.40 | 5.4 |
| 10.40 to 11.02 | 5.3 |
| 11.02 to 11.63 | 3.5 |
| 11.63 to 12.24 | 0.1 |

| Mean free path up to (nm) | Share of the particle conductivity |
| --- | --- |
| 0.24 | 0.4% |
| 0.48 | 2.9% |
| 0.96 | 8.3% |
| 1.9 | 15.2% |
| 3.9 | 22.0% |
| 7.7 | 30.2% |
| 15 | 45.2% |
| 31 | 66.1% |
| 62 | 80.3% |
| 124 | 97.7% |

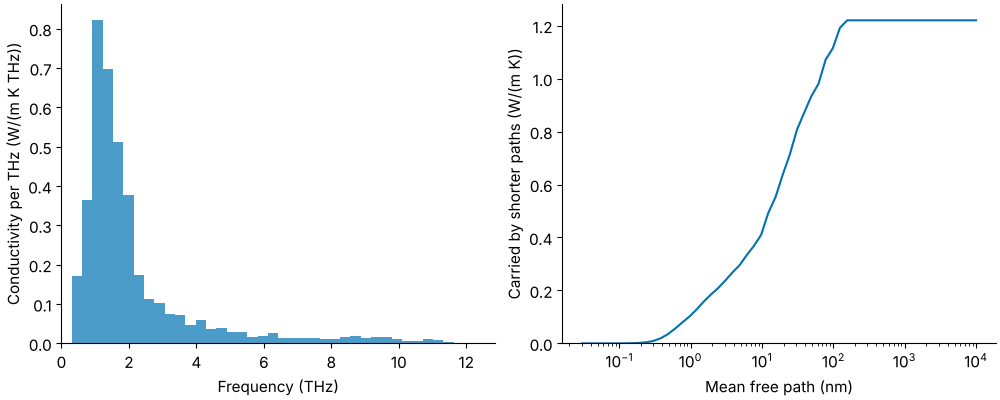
Which phonons of S721 carry the particle part of the conductivity at 300 K, by frequency (left) and accumulated over mean free path (right). Half of it comes from under 1.5 THz, and half from paths shorter than 18 nm.

Walls a distance L apart add a rate of about v/L to each mode. This is the mean conductivity with them, taking the terms between branches as unchanged, beside that of an isotopically pure crystal.

| T (K) | Large crystal | L = 10 nm | L = 30 nm | L = 100 nm | L = 1,000 nm | No isotopes |
| --- | --- | --- | --- | --- | --- | --- |
| 100 | 4.97 | 0.961 | 1.66 | 2.68 | 4.39 | 5.07 |
| 300 | 1.58 | 0.882 | 1.11 | 1.34 | 1.54 | 1.59 |
| 600 | 1.05 | 0.786 | 0.893 | 0.979 | 1.04 | 1.05 |

### Convergence

At 300 K, as means over directions in W/(m K):

| Run | Wave vectors | Range of the constants (Å) | As particles | Between branches | Total |
| --- | --- | --- | --- | --- | --- |
| Main | 320 | 6.03 | 1.220 | 0.357 | 1.578 |
| Coarser mesh | 100 | 6.03 | 1.108 | 0.355 | 1.463 |
| Coarser mesh and shorter range | 100 | 4.95 | 1.157 | 0.350 | 1.507 |

The bar below also uses the test against r²SCAN+rVV10 that was made for the thermal expansion, in which the potential's harmonic forces were 0.84 times DFT's, and its anharmonic ones 0.86 times.

The runs' differences give an error bar on the mean at 300 K. Where the finer mesh gives more, what a mesh misses is taken to go as its spacing. The particle part goes as the harmonic constants to the power 3.5, over the square of the cubic ones, and the coherence roughly as the root of the harmonic ones. Scaling each set to match DFT's forces gives the last two rows.

| Source | Arithmetic | Change (W/(m K)) |
| --- | --- | --- |
| Mesh, carried on to an endless one | (1.578 − 1.463)/(∛(320/100) − 1) | 0.243 |
| Range of the constants | 1.507 − 1.463 | 0.044 |
| The potential against DFT, in the particle part | 1.220 × (0.86²/0.84^3.5 − 1) | 0.441 |
| The potential against DFT, in the coherence | 0.357 × (1/√0.84 − 1) | 0.033 |

The root of the sum of their squares is 0.507 W/(m K).

A finite mesh misses the longest sound waves, and relaxation times treat collisions that keep the crystal momentum as if they resisted the flow. Both tend to make the value too low, and leaving out four-phonon scattering and defects makes it too high.

## The polymorph's values

At 300 K the mean is 1.6 ± 0.5 W/(m K). That bar is the mean's alone, and covers the mesh and the range of the third-order constants, and the potential's difference from DFT. It doesn't cover the harmonic supercell's size, four-phonon scattering, the shift of frequencies with temperature or defects, which may matter more.

At 300 K S721 conducts 2.08, 1.54 and 1.36 W/(m K) along its conventional axes a, b and c. Half of its particle part comes from mean free paths under 18 nm, and grains of 30 nm would bring the mean down to 1.11 W/(m K).

This is the lattice's part alone. If it is a metal, as in the DFT that relaxed it, the electrons carry heat too and scatter the phonons, and both are left out. The potential has no spins, so magnetic order, its heat capacity and its coupling to the lattice are left out. No separate long-range electric term is added to the phonons, so the splitting of longitudinal from transverse optical modes is missing at Γ and rough near it. The values are for a perfect crystal, and assume that the phase survives at each temperature.


